# Bound pairs of defects: KRb3Ca6Au2F18, polymorph F1

The nominal charges in KRb3Ca6Au2F18 are K +1, Rb +1, Ca +2, Au +1 and F -1.

Defects of opposite charge attract, and two antisites that undo each other can sit side by side. So the cheapest neutral exchanges or pairs of vacancies were put in one cell and relaxed, the first on its chosen site and the second on the nearest site of its kind. A vacancy near its own interstitial wasn't tried. Such a pair may heal, but where it doesn't it can be much cheaper than the two apart. Such a cell is neutral, but its dipole still meets its images. That is taken away as for two point charges, of the size that the two have when apart, in the static permittivity, and half of it joins the error bar, taken at their nominal charges if those are larger.

The supercell of 120 atoms, the settings of VASP's r²SCAN+rVV10, the formation energy and the crystal's chemical potentials are those of the native point defects. There the perfect cell's energy was −1361.8489 eV, and HSE06's band edges gave E_v = −1.044 eV and a gap of 3.95 eV.

## The K-on-Rb antisite with the Rb-on-K antisite

The two sites are 6.23 Å apart in the perfect crystal. VASP printed this energy after each step of the relaxation, in eV, and then these last iterations.

```
   1 F= -.13615293E+04 E0= -.13615293E+04  d E =-.829952E-30
   1 F= -.13617624E+04 E0= -.13617624E+04  d E =-.136176E+04
   2 F= -.13618309E+04 E0= -.13618309E+04  d E =-.136183E+04
   3 F= -.13618463E+04 E0= -.13618463E+04  d E =-.136185E+04
   4 F= -.13618561E+04 E0= -.13618561E+04  d E =-.136186E+04
   5 F= -.13618595E+04 E0= -.13618595E+04  d E =-.136186E+04
   6 F= -.13618633E+04 E0= -.13618633E+04  d E =-.136186E+04
   1 F= -.13618653E+04 E0= -.13618653E+04  d E =-.178564E-24
   1 F= -.13618693E+04 E0= -.13618693E+04  d E =-.532929E-23
   1 F= -.13618755E+04 E0= -.13618755E+04  d E =-.506730E-22
   1 F= -.13618808E+04 E0= -.13618808E+04  d E =-.439593E-21

       N       E                     dE             d eps       ncg     rms          rms(c)
...
DAV:   6    -0.136188971129E+04    0.11594E-01   -0.74782E-02  1064   0.546E-01    0.269E-01
DAV:   7    -0.136188663509E+04    0.30762E-02   -0.84359E-03  1368   0.323E-01    0.213E-01
DAV:   8    -0.136188338230E+04    0.32528E-02   -0.27303E-02  1288   0.723E-01    0.235E-01
DAV:   9    -0.136188151374E+04    0.18686E-02   -0.88700E-03  1056   0.457E-01    0.199E-01
DAV:  10    -0.136188089666E+04    0.61708E-03   -0.64328E-03  1176   0.148E-01    0.106E-01
DAV:  11    -0.136188079257E+04    0.10409E-03   -0.14418E-03   844   0.764E-02
   1 F= -.13618808E+04 E0= -.13618808E+04  d E =-.439593E-21

  free  energy   TOTEN  =     -1361.88079257 eV
  energy  without entropy=    -1361.88079257  energy(sigma->0) =    -1361.88079257
```

With the other k-point the same atoms gave this.

```
   1 F= -.13623775E+04 E0= -.13623775E+04  d E =-.912364E-11
```

Among the native defects, the two relaxed states gave these values.

| State | E_defect − E_perfect (eV) | Far atoms' constant (V) | E_corr (eV) | E_f against the pure elements, at E_F = 0 (eV) |
|---|---|---|---|---|
| K-on-Rb antisite at 0 | 7.698 | 0.000 | 0.000 | −0.23 |
| Rb-on-K antisite at 0 | −7.737 | 0.000 | 0.000 | 0.19 |

The pair's cell lies −1361.8808 − (−1361.8489) = −0.032 eV from the perfect one, and its largest force ended at 0.038 eV/Å. The relaxation and the second sampling of k took 33 min of wall time on 16 CPU cores. Far apart the two are cheapest at charges 0 and 0, where they cost (7.698) + (0.000) + (−7.737) + (0.000) = −0.039 eV, counting each one's difference and its correction. Their binding energy is −0.039 − (−0.032) = −0.01 ± 0.01 eV, where a positive value means that they attract. The error bar covers the k-points, the corrections and the three relaxations, and leaves out strain between images and the functional. An exchange adds and removes nothing, so the pair costs −0.03 eV under any conditions.

## The Ca-on-K antisite with the K-on-Ca antisite

The two sites are 3.48 Å apart in the perfect crystal. VASP printed this energy after each step of the relaxation, in eV, and then these last iterations.

```
   1 F= -.13573869E+04 E0= -.13573869E+04  d E =-.575900E-12
   1 F= -.13601028E+04 E0= -.13601028E+04  d E =-.136010E+04
   2 F= -.13608135E+04 E0= -.13608135E+04  d E =-.136081E+04
   3 F= -.13609938E+04 E0= -.13609938E+04  d E =-.136099E+04
   4 F= -.13610774E+04 E0= -.13610774E+04  d E =-.136108E+04
   5 F= -.13611280E+04 E0= -.13611280E+04  d E =-.136113E+04
   6 F= -.13611610E+04 E0= -.13611610E+04  d E =-.136116E+04
   7 F= -.13611770E+04 E0= -.13611770E+04  d E =-.136118E+04
   8 F= -.13611875E+04 E0= -.13611875E+04  d E =-.136119E+04
   9 F= -.13611923E+04 E0= -.13611923E+04  d E =-.136119E+04
  10 F= -.13611962E+04 E0= -.13611962E+04  d E =-.136120E+04
  11 F= -.13611973E+04 E0= -.13611973E+04  d E =-.136120E+04
  12 F= -.13611997E+04 E0= -.13611997E+04  d E =-.136120E+04
  13 F= -.13612016E+04 E0= -.13612016E+04  d E =-.136120E+04
  14 F= -.13612017E+04 E0= -.13612017E+04  d E =-.136120E+04
   1 F= -.13612028E+04 E0= -.13612028E+04  d E =-.130910E-11
   1 F= -.13611107E+04 E0= -.13611107E+04  d E =-.681219E-31
   1 F= -.13612059E+04 E0= -.13612059E+04  d E =-.394207E-13

       N       E                     dE             d eps       ncg     rms          rms(c)
...
DAV:   9    -0.136120899160E+04    0.82305E-02   -0.37601E-02  1096   0.682E-01    0.187E-01
DAV:  10    -0.136120848965E+04    0.50195E-03   -0.15122E-02  1184   0.266E-01    0.158E-01
DAV:  11    -0.136120714424E+04    0.13454E-02   -0.25167E-03   920   0.147E-01    0.896E-02
DAV:  12    -0.136120580634E+04    0.13379E-02   -0.33014E-03  1008   0.291E-01    0.977E-02
DAV:  13    -0.136120582350E+04   -0.17163E-04   -0.40606E-03   944   0.146E-01    0.405E-02
DAV:  14    -0.136120587386E+04   -0.50365E-04   -0.88926E-04   764   0.600E-02
   1 F= -.13612059E+04 E0= -.13612059E+04  d E =-.394207E-13

  free  energy   TOTEN  =     -1361.20587386 eV
  energy  without entropy=    -1361.20587386  energy(sigma->0) =    -1361.20587386
```

With the other k-point the same atoms gave this.

```
   1 F= -.13617022E+04 E0= -.13617022E+04  d E =-.437787E-37
```

Among the native defects, the two relaxed states gave these values.

| State | E_defect − E_perfect (eV) | Far atoms' constant (V) | E_corr (eV) | E_f against the pure elements, at E_F = 0 (eV) |
|---|---|---|---|---|
| Ca-on-K antisite at +1 | −5.150 | −0.045 | 0.206 | −4.95 |
| K-on-Ca antisite at −1 | 5.670 | 0.053 | 0.214 | 5.89 |

The pair's cell lies −1361.2059 − (−1361.8489) = 0.643 eV from the perfect one, and its largest force ended at 0.033 eV/Å. The relaxation and the second sampling of k took 50 min of wall time on 16 CPU cores. Far apart the two are cheapest at charges +1 and −1, where they cost (−5.150) + (0.206) + (5.670) + (0.214) = 0.940 eV, counting each one's difference and its correction. Two such point charges attract by 0.623 eV among their images and by 0.629 eV alone, so −0.006 eV is added to the pair's cell. Their binding energy is 0.940 − (0.637) = 0.30 ± 0.16 eV, where a positive value means that they attract. The error bar covers the k-points, the corrections and the three relaxations, and leaves out strain between images and the functional. An exchange adds and removes nothing, so the pair costs 0.64 eV under any conditions.

## The Ca-on-Rb antisite with the Rb-on-Ca antisite

The two sites are 3.57 Å apart in the perfect crystal. VASP printed this energy after each step of the relaxation, in eV, and then these last iterations.

```
   1 F= -.13550224E+04 E0= -.13550224E+04  d E =-.357188E-24
   1 F= -.13587219E+04 E0= -.13587219E+04  d E =-.135872E+04
   2 F= -.13604677E+04 E0= -.13604677E+04  d E =-.136047E+04
   3 F= -.13609452E+04 E0= -.13609452E+04  d E =-.136095E+04
   4 F= -.13610612E+04 E0= -.13610612E+04  d E =-.136106E+04
   5 F= -.13611124E+04 E0= -.13611124E+04  d E =-.136111E+04
   6 F= -.13611646E+04 E0= -.13611646E+04  d E =-.136116E+04
   7 F= -.13612436E+04 E0= -.13612436E+04  d E =-.136124E+04
   8 F= -.13612774E+04 E0= -.13612774E+04  d E =-.136128E+04
   9 F= -.13613225E+04 E0= -.13613225E+04  d E =-.136132E+04
  10 F= -.13613456E+04 E0= -.13613456E+04  d E =-.136135E+04
  11 F= -.13613634E+04 E0= -.13613634E+04  d E =-.136136E+04
  12 F= -.13613701E+04 E0= -.13613701E+04  d E =-.136137E+04
  13 F= -.13613763E+04 E0= -.13613763E+04  d E =-.136138E+04
  14 F= -.13613800E+04 E0= -.13613800E+04  d E =-.136138E+04
  15 F= -.13613839E+04 E0= -.13613839E+04  d E =-.136138E+04
  16 F= -.13613924E+04 E0= -.13613924E+04  d E =-.136139E+04
  17 F= -.13614057E+04 E0= -.13614057E+04  d E =-.136141E+04
  18 F= -.13614178E+04 E0= -.13614178E+04  d E =-.136142E+04
  19 F= -.13614266E+04 E0= -.13614266E+04  d E =-.136143E+04
  20 F= -.13614361E+04 E0= -.13614361E+04  d E =-.136144E+04
  21 F= -.13614495E+04 E0= -.13614495E+04  d E =-.136145E+04
  22 F= -.13614284E+04 E0= -.13614284E+04  d E =-.136143E+04
  23 F= -.13614624E+04 E0= -.13614624E+04  d E =-.136146E+04
  24 F= -.13614524E+04 E0= -.13614524E+04  d E =-.136145E+04
  25 F= -.13614740E+04 E0= -.13614740E+04  d E =-.136147E+04
  26 F= -.13614802E+04 E0= -.13614802E+04  d E =-.136148E+04
  27 F= -.13614840E+04 E0= -.13614840E+04  d E =-.136148E+04
  28 F= -.13614933E+04 E0= -.13614933E+04  d E =-.136149E+04
  29 F= -.13614964E+04 E0= -.13614964E+04  d E =-.136150E+04
   1 F= -.13614995E+04 E0= -.13614995E+04  d E =-.139219E-12

       N       E                     dE             d eps       ncg     rms          rms(c)
...
DAV:   6    -0.136150285013E+04    0.35643E-02   -0.33212E-02  1056   0.375E-01    0.247E-01
DAV:   7    -0.136150163687E+04    0.12133E-02   -0.47108E-03  1200   0.219E-01    0.156E-01
DAV:   8    -0.136150016851E+04    0.14684E-02   -0.86353E-03  1152   0.422E-01    0.112E-01
DAV:   9    -0.136150011229E+04    0.56219E-04   -0.52050E-03   984   0.220E-01    0.168E-01
DAV:  10    -0.136149956783E+04    0.54447E-03   -0.25372E-03   912   0.113E-01    0.505E-02
DAV:  11    -0.136149952149E+04    0.46338E-04   -0.71204E-04   692   0.578E-02
   1 F= -.13614995E+04 E0= -.13614995E+04  d E =-.139219E-12

  free  energy   TOTEN  =     -1361.49952149 eV
  energy  without entropy=    -1361.49952149  energy(sigma->0) =    -1361.49952149
```

With the other k-point the same atoms gave this.

```
   1 F= -.13619762E+04 E0= -.13619762E+04  d E =-.177966E-27
```

Among the native defects, the two relaxed states gave these values.

| State | E_defect − E_perfect (eV) | Far atoms' constant (V) | E_corr (eV) | E_f against the pure elements, at E_F = 0 (eV) |
|---|---|---|---|---|
| Ca-on-Rb antisite at +1 | 2.568 | −0.036 | 0.197 | −5.17 |
| Rb-on-Ca antisite at −1 | −1.960 | 0.040 | 0.200 | 6.17 |

The pair's cell lies −1361.4995 − (−1361.8489) = 0.349 eV from the perfect one, and its largest force ended at 0.033 eV/Å. The relaxation and the second sampling of k took 74 min of wall time on 16 CPU cores. Far apart the two are cheapest at charges +1 and −1, where they cost (2.568) + (0.197) + (−1.960) + (0.200) = 1.005 eV, counting each one's difference and its correction. Two such point charges attract by 0.581 eV among their images and by 0.633 eV alone, so −0.052 eV is added to the pair's cell. Their binding energy is 1.005 − (0.298) = 0.71 ± 0.18 eV, where a positive value means that they attract. The error bar covers the k-points, the corrections and the three relaxations, and leaves out strain between images and the functional. An exchange adds and removes nothing, so the pair costs 0.30 eV under any conditions.

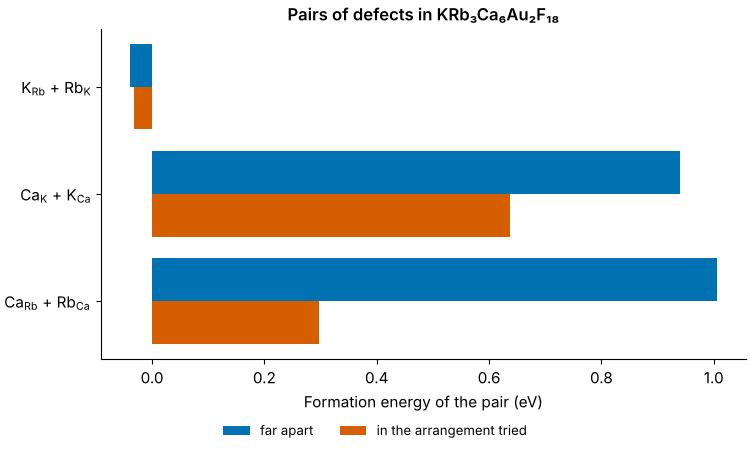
Each neutral pair's formation energy with its two defects far apart, and with the second on the nearest site of its kind to the first one's chosen site, which needn't be the closest pair in the crystal. The difference is their binding energy. A subscript is the site.

One arrangement of each pair was tried: the first defect on its chosen site, and the second on the nearest to that, which needn't be its own best. Another may bind more strongly.
